# Absorption with the atoms in motion: TbPrHf2F14, polymorph S42

The nominal charges in TbPrHf2F14 are Tb +3, Pr +3, Hf +4 and F -1.

## Absorption with the atoms in motion, of TbPrHf2F14 in polymorph S42

Structure: S42 (C2), 36 atoms

Displacing a supercell's atoms lets light drive transitions that the static crystal forbids, by momentum or by symmetry, and it shifts and smears the allowed ones. So the independent-particle spectrum of the main supercell of 108 atoms, from the calculation of the gap against temperature, is compared at rest and as displaced for 300 K. Each is VASP's, in r²SCAN+rVV10 at the held density, on a 3×3×3 mesh of 14 distinct wave vectors, with Gaussians of 0.1 eV. It is used up to 10.07 eV, within which the empty bands cover every transition. The density comes from one wave vector and the mesh need not have the crystal's symmetry, so directions that should be alike can differ a little.

### At rest

The least gap on the mesh is 7.5882 eV. VASP printed these diagonal components:

```
  frequency dependent IMAGINARY DIELECTRIC FUNCTION (independent particle, no local field effects) density-density
     E(ev)      X         Y         Z
    6.000000    0.000000    0.000000    0.000000
    6.100000    0.000000    0.000000    0.000000
    6.200000    0.000000    0.000000    0.000000
    6.300000    0.000000    0.000000    0.000000
    6.400000    0.000000    0.000000    0.000000
    6.500000    0.000000    0.000000    0.000000
    6.600000    0.000000    0.000000    0.000000
    6.700000    0.000000    0.000000    0.000000
    6.800000    0.000000    0.000000    0.000000
    6.900000    0.000000    0.000000    0.000000
    7.000000    0.000000    0.000000    0.000000
    7.100000    0.000000    0.000000    0.000000
    7.200000    0.000000    0.000000    0.000000
    7.300000    0.000000    0.000000    0.000000
    7.400000    0.000040    0.000026    0.000075
    7.500000    0.001229    0.001695    0.002891
    7.600000    0.007775    0.023861    0.023851
    7.700000    0.018716    0.096364    0.062107
    7.800000    0.046438    0.169404    0.100942
    7.900000    0.119207    0.203670    0.198585
    8.000000    0.281969    0.307557    0.429224
    8.100000    0.528171    0.532903    0.649800
    8.200000    0.806125    0.764730    0.861084
    8.300000    1.057436    1.018387    0.984905
    8.400000    1.193005    1.143432    1.082302
    8.500000    1.241496    1.157101    1.210308
    8.600000    1.446189    1.226146    1.386400
    8.700000    1.828438    1.217824    1.668521
    8.800000    2.053917    1.206636    1.737908
    8.900000    2.232334    1.375073    1.704546
    9.000000    2.468707    1.591999    1.666688
    9.100000    2.470433    1.675001    1.647233
    9.200000    2.271920    1.734157    1.646146
    9.300000    2.288428    1.848960    1.762854
    9.400000    2.450149    2.095416    2.064874
    9.500000    2.543203    2.246848    2.377131
    9.600000    2.688602    2.196300    2.610858
    9.700000    2.826691    2.213349    2.786696
    9.800000    2.829654    2.407067    2.888930
    9.900000    2.644788    2.541243    2.804642
   10.000000    2.574617    2.700450    2.705950
```

### At 300 K, pattern 1, forward

The least gap on the mesh is 6.7462 eV. VASP printed these diagonal components:

```
  frequency dependent IMAGINARY DIELECTRIC FUNCTION (independent particle, no local field effects) density-density
     E(ev)      X         Y         Z
    6.000000    0.000000    0.000000    0.000000
    6.100000    0.000000    0.000000    0.000000
    6.200000    0.000000    0.000000    0.000000
    6.300000    0.000000    0.000000    0.000000
    6.400000    0.000000    0.000000    0.000000
    6.500000    0.000000    0.000000    0.000000
    6.600000    0.000023    0.000021    0.000011
    6.700000    0.000221    0.000780    0.000250
    6.800000    0.000776    0.006741    0.001873
    6.900000    0.002325    0.011385    0.003637
    7.000000    0.007761    0.015646    0.008115
    7.100000    0.020025    0.032550    0.014951
    7.200000    0.028100    0.040893    0.025818
    7.300000    0.053757    0.076152    0.062386
    7.400000    0.106124    0.120761    0.115845
    7.500000    0.162904    0.148877    0.177690
    7.600000    0.228766    0.204893    0.241982
    7.700000    0.333003    0.304939    0.329518
    7.800000    0.485313    0.454702    0.433910
    7.900000    0.643149    0.599341    0.507990
    8.000000    0.731775    0.634970    0.601275
    8.100000    0.797538    0.619628    0.674711
    8.200000    0.880883    0.690905    0.778631
    8.300000    1.024563    0.856366    0.935114
    8.400000    1.227816    1.055842    1.129020
    8.500000    1.434329    1.193771    1.322077
    8.600000    1.615972    1.259430    1.424888
    8.700000    1.768561    1.348047    1.473160
    8.800000    1.884793    1.499586    1.511894
    8.900000    1.988772    1.602330    1.577534
    9.000000    2.090903    1.659892    1.667726
    9.100000    2.283973    1.772628    1.823221
    9.200000    2.456342    1.891880    2.006603
    9.300000    2.486194    1.984269    2.178708
    9.400000    2.461890    2.069226    2.340447
    9.500000    2.444518    2.155888    2.462821
    9.600000    2.431649    2.221272    2.579175
    9.700000    2.482421    2.277039    2.655829
    9.800000    2.569031    2.353459    2.683262
    9.900000    2.649843    2.490208    2.695314
   10.000000    2.759141    2.643339    2.754809
```

### At 300 K, pattern 1, reversed

The least gap on the mesh is 6.8522 eV. VASP printed these diagonal components:

```
  frequency dependent IMAGINARY DIELECTRIC FUNCTION (independent particle, no local field effects) density-density
     E(ev)      X         Y         Z
    6.000000    0.000000    0.000000    0.000000
    6.100000    0.000000    0.000000    0.000000
    6.200000    0.000000    0.000000    0.000000
    6.300000    0.000000    0.000000    0.000000
    6.400000    0.000000    0.000000    0.000000
    6.500000    0.000000    0.000000    0.000000
    6.600000    0.000000    0.000002    0.000001
    6.700000    0.000021    0.000147    0.000064
    6.800000    0.000240    0.002788    0.001572
    6.900000    0.000700    0.016322    0.010267
    7.000000    0.001801    0.021156    0.013533
    7.100000    0.012763    0.020741    0.028531
    7.200000    0.041054    0.046319    0.086484
    7.300000    0.071290    0.083111    0.115199
    7.400000    0.096490    0.145974    0.134146
    7.500000    0.139103    0.191964    0.164611
    7.600000    0.185958    0.196344    0.199041
    7.700000    0.244656    0.223330    0.247815
    7.800000    0.343135    0.306198    0.337431
    7.900000    0.427191    0.434955    0.480569
    8.000000    0.492390    0.568763    0.646981
    8.100000    0.585780    0.717662    0.762970
    8.200000    0.705299    0.850203    0.890192
    8.300000    0.870379    0.978497    0.965335
    8.400000    1.118958    1.041203    1.067229
    8.500000    1.343621    1.120666    1.231346
    8.600000    1.528268    1.251020    1.344773
    8.700000    1.725935    1.365864    1.461724
    8.800000    1.914455    1.444980    1.623201
    8.900000    2.083387    1.544575    1.778742
    9.000000    2.266867    1.656154    1.921138
    9.100000    2.390966    1.814061    2.033422
    9.200000    2.457946    1.939051    2.156037
    9.300000    2.533558    2.060682    2.312677
    9.400000    2.669817    2.156963    2.470099
    9.500000    2.776717    2.233946    2.657308
    9.600000    2.792393    2.307290    2.789918
    9.700000    2.820854    2.432944    2.802152
    9.800000    2.791721    2.541961    2.813770
    9.900000    2.809532    2.622726    2.830719
   10.000000    2.899260    2.670088    2.799986
```

### At 300 K, pattern 2, forward

The least gap on the mesh is 6.4735 eV. VASP printed these diagonal components:

```
  frequency dependent IMAGINARY DIELECTRIC FUNCTION (independent particle, no local field effects) density-density
     E(ev)      X         Y         Z
    6.000000    0.000000    0.000000    0.000000
    6.100000    0.000000    0.000000    0.000000
    6.200000    0.000000    0.000000    0.000000
    6.300000    0.000002    0.000008    0.000002
    6.400000    0.000040    0.000124    0.000031
    6.500000    0.000125    0.000319    0.000094
    6.600000    0.000128    0.000296    0.000145
    6.700000    0.000341    0.001044    0.000899
    6.800000    0.001633    0.002879    0.004080
    6.900000    0.003652    0.004974    0.008984
    7.000000    0.006674    0.008176    0.011772
    7.100000    0.012292    0.016102    0.017575
    7.200000    0.021748    0.034192    0.024786
    7.300000    0.037367    0.057298    0.032462
    7.400000    0.071772    0.105776    0.061428
    7.500000    0.123731    0.184340    0.133432
    7.600000    0.170302    0.242572    0.211918
    7.700000    0.221049    0.281270    0.261841
    7.800000    0.322312    0.340373    0.336675
    7.900000    0.450811    0.415556    0.412756
    8.000000    0.583611    0.491005    0.561330
    8.100000    0.723291    0.594343    0.718831
    8.200000    0.907021    0.720997    0.837254
    8.300000    1.078384    0.833329    0.976885
    8.400000    1.271952    0.957016    1.116520
    8.500000    1.436585    1.072939    1.244121
    8.600000    1.590306    1.197562    1.423494
    8.700000    1.743513    1.318501    1.594803
    8.800000    1.850812    1.433450    1.663730
    8.900000    2.047403    1.558934    1.715496
    9.000000    2.216844    1.680841    1.798281
    9.100000    2.303068    1.796194    1.928505
    9.200000    2.446079    1.903821    2.044130
    9.300000    2.631690    1.977749    2.151025
    9.400000    2.792405    2.064944    2.285254
    9.500000    2.796639    2.178484    2.445663
    9.600000    2.715734    2.343880    2.572126
    9.700000    2.683948    2.495477    2.605932
    9.800000    2.715130    2.552677    2.606668
    9.900000    2.728551    2.599072    2.642326
   10.000000    2.762233    2.685670    2.687557
```

### At 300 K, pattern 2, reversed

The least gap on the mesh is 6.4983 eV. VASP printed these diagonal components:

```
  frequency dependent IMAGINARY DIELECTRIC FUNCTION (independent particle, no local field effects) density-density
     E(ev)      X         Y         Z
    6.000000    0.000000    0.000000    0.000000
    6.100000    0.000000    0.000000    0.000000
    6.200000    0.000000    0.000000    0.000000
    6.300000    0.000007    0.000002    0.000008
    6.400000    0.000203    0.000047    0.000340
    6.500000    0.001159    0.000237    0.003119
    6.600000    0.002360    0.000596    0.006970
    6.700000    0.003779    0.001320    0.005121
    6.800000    0.005688    0.002578    0.004047
    6.900000    0.010047    0.004300    0.005799
    7.000000    0.019126    0.011489    0.010466
    7.100000    0.040302    0.031512    0.022478
    7.200000    0.069521    0.055896    0.038546
    7.300000    0.082558    0.068023    0.059855
    7.400000    0.094846    0.098843    0.088098
    7.500000    0.143447    0.158774    0.139805
    7.600000    0.206531    0.239670    0.213849
    7.700000    0.290403    0.330612    0.302406
    7.800000    0.388513    0.421590    0.375257
    7.900000    0.528050    0.510299    0.451575
    8.000000    0.707641    0.617315    0.584226
    8.100000    0.868199    0.767430    0.781986
    8.200000    1.033409    0.907932    0.938405
    8.300000    1.203631    1.024784    1.022876
    8.400000    1.303365    1.098587    1.187237
    8.500000    1.402499    1.145983    1.324317
    8.600000    1.530168    1.253562    1.435034
    8.700000    1.768720    1.378048    1.605696
    8.800000    1.948368    1.437702    1.725505
    8.900000    2.002803    1.482012    1.788008
    9.000000    2.025714    1.601194    1.866287
    9.100000    2.156263    1.750286    2.019786
    9.200000    2.236338    1.895402    2.134829
    9.300000    2.285524    1.964012    2.232389
    9.400000    2.362145    1.993518    2.409398
    9.500000    2.431122    2.116459    2.528379
    9.600000    2.528659    2.240488    2.580684
    9.700000    2.577545    2.386825    2.658655
    9.800000    2.590769    2.561686    2.733724
    9.900000    2.666548    2.636096    2.758448
   10.000000    2.771872    2.643552    2.801425
```

### The onset and the weight

VASP's data file has the same curves more finely. Averaged over the three directions, over steps of 0.02 eV, and over each pair of arrangements, they are:

```
E (eV), at rest, pattern 1, pattern 2
6.38 0.0000 0.0000 0.0001
6.40 0.0000 0.0000 0.0001
6.42 0.0000 0.0000 0.0002
6.44 0.0000 0.0000 0.0003
6.46 0.0000 0.0000 0.0005
6.48 0.0000 0.0000 0.0006
6.50 0.0000 0.0000 0.0008
6.52 0.0000 0.0000 0.0011
6.54 0.0000 0.0000 0.0013
6.56 0.0000 0.0000 0.0015
6.58 0.0000 0.0000 0.0016
6.60 0.0000 0.0000 0.0017
6.62 0.0000 0.0000 0.0018
6.64 0.0000 0.0000 0.0019
6.66 0.0000 0.0001 0.0019
6.68 0.0000 0.0001 0.0020
6.70 0.0000 0.0002 0.0021
6.72 0.0000 0.0004 0.0022
6.74 0.0000 0.0007 0.0025
6.76 0.0000 0.0011 0.0027
6.78 0.0000 0.0016 0.0031
6.80 0.0000 0.0023 0.0035
6.82 0.0000 0.0032 0.0040
6.84 0.0000 0.0041 0.0045
6.86 0.0000 0.0052 0.0050
6.88 0.0000 0.0063 0.0056
6.90 0.0000 0.0074 0.0063
6.92 0.0000 0.0085 0.0070
6.94 0.0000 0.0094 0.0078
6.96 0.0000 0.0101 0.0087
6.98 0.0000 0.0107 0.0099
7.00 0.0000 0.0113 0.0113
7.02 0.0000 0.0122 0.0131
7.04 0.0000 0.0135 0.0151
7.06 0.0000 0.0154 0.0176
7.08 0.0000 0.0182 0.0203
7.10 0.0000 0.0216 0.0234
7.12 0.0000 0.0257 0.0267
7.14 0.0000 0.0303 0.0302
7.16 0.0000 0.0350 0.0338
7.18 0.0000 0.0398 0.0374
7.20 0.0000 0.0448 0.0408
7.22 0.0000 0.0500 0.0440
7.24 0.0000 0.0557 0.0470
7.26 0.0000 0.0620 0.0499
7.28 0.0000 0.0692 0.0530
7.30 0.0000 0.0770 0.0563
7.32 0.0000 0.0854 0.0602
7.34 0.0000 0.0940 0.0650
7.36 0.0000 0.1026 0.0710
7.38 0.0000 0.1113 0.0782
7.40 0.0000 0.1199 0.0869
7.42 0.0001 0.1286 0.0970
7.44 0.0003 0.1375 0.1083
7.46 0.0005 0.1464 0.1207
7.48 0.0011 0.1554 0.1338
7.50 0.0020 0.1642 0.1473
7.52 0.0035 0.1728 0.1608
7.54 0.0057 0.1813 0.1744
7.56 0.0088 0.1901 0.1878
7.58 0.0131 0.1994 0.2011
7.60 0.0186 0.2096 0.2141
7.62 0.0251 0.2209 0.2271
7.64 0.0326 0.2335 0.2401
7.66 0.0409 0.2476 0.2533
7.68 0.0498 0.2633 0.2670
7.70 0.0591 0.2807 0.2813
7.72 0.0685 0.2999 0.2964
7.74 0.0779 0.3211 0.3123
7.76 0.0872 0.3441 0.3290
7.78 0.0964 0.3683 0.3463
7.80 0.1056 0.3935 0.3642
7.82 0.1153 0.4189 0.3824
7.84 0.1260 0.4441 0.4010
7.86 0.1388 0.4688 0.4202
7.88 0.1545 0.4926 0.4403
7.90 0.1741 0.5155 0.4616
7.92 0.1982 0.5373 0.4844
7.94 0.2271 0.5579 0.5089
7.96 0.2607 0.5773 0.5350
7.98 0.2985 0.5955 0.5624
8.00 0.3397 0.6127 0.5909
8.02 0.3836 0.6289 0.6202
8.04 0.4291 0.6446 0.6502
8.06 0.4757 0.6603 0.6806
8.08 0.5228 0.6763 0.7114
8.10 0.5703 0.6931 0.7423
8.12 0.6181 0.7112 0.7732
8.14 0.6662 0.7307 0.8038
8.16 0.7146 0.7520 0.8337
8.18 0.7628 0.7750 0.8627
8.20 0.8106 0.7994 0.8908
8.22 0.8573 0.8252 0.9180
8.24 0.9022 0.8520 0.9445
8.26 0.9446 0.8797 0.9707
8.28 0.9841 0.9085 0.9969
8.30 1.0200 0.9385 1.0233
8.32 1.0519 0.9698 1.0502
8.34 1.0796 1.0025 1.0772
8.36 1.1032 1.0364 1.1040
8.38 1.1230 1.0713 1.1303
8.40 1.1394 1.1067 1.1557
8.42 1.1532 1.1420 1.1800
8.44 1.1653 1.1768 1.2034
8.46 1.1767 1.2107 1.2261
8.48 1.1888 1.2432 1.2485
8.50 1.2032 1.2742 1.2711
8.52 1.2214 1.3033 1.2945
8.54 1.2449 1.3305 1.3191
8.56 1.2748 1.3561 1.3456
8.58 1.3112 1.3805 1.3742
8.60 1.3531 1.4040 1.4052
8.62 1.3989 1.4274 1.4380
8.64 1.4460 1.4510 1.4719
8.66 1.4918 1.4750 1.5056
8.68 1.5342 1.4993 1.5380
8.70 1.5712 1.5239 1.5680
8.72 1.6016 1.5485 1.5950
8.74 1.6252 1.5730 1.6188
8.76 1.6425 1.5975 1.6399
8.78 1.6553 1.6220 1.6588
8.80 1.6662 1.6465 1.6766
8.82 1.6782 1.6709 1.6938
8.84 1.6939 1.6950 1.7111
8.86 1.7147 1.7184 1.7288
8.88 1.7407 1.7409 1.7471
8.90 1.7708 1.7625 1.7658
8.92 1.8027 1.7838 1.7847
8.94 1.8341 1.8053 1.8039
8.96 1.8632 1.8277 1.8234
8.98 1.8884 1.8516 1.8436
9.00 1.9088 1.8772 1.8649
9.02 1.9239 1.9043 1.8878
9.04 1.9335 1.9326 1.9122
9.06 1.9376 1.9616 1.9382
9.08 1.9364 1.9907 1.9651
9.10 1.9307 2.0197 1.9923
9.12 1.9215 2.0481 2.0190
9.14 1.9103 2.0756 2.0443
9.16 1.8990 2.1020 2.0679
9.18 1.8897 2.1272 2.0898
9.20 1.8844 2.1512 2.1100
9.22 1.8850 2.1742 2.1292
9.24 1.8929 2.1963 2.1480
9.26 1.9090 2.2178 2.1670
9.28 1.9339 2.2387 2.1866
9.30 1.9672 2.2593 2.2071
9.32 2.0081 2.2796 2.2285
9.34 2.0547 2.2999 2.2507
9.36 2.1045 2.3202 2.2732
9.38 2.1549 2.3407 2.2958
9.40 2.2032 2.3614 2.3179
9.42 2.2480 2.3820 2.3393
9.44 2.2885 2.4021 2.3597
9.46 2.3251 2.4212 2.3793
9.48 2.3584 2.4389 2.3980
9.50 2.3889 2.4551 2.4161
9.52 2.4165 2.4699 2.4336
9.54 2.4411 2.4835 2.4505
9.56 2.4625 2.4962 2.4667
9.58 2.4813 2.5084 2.4822
9.60 2.4986 2.5203 2.4969
9.62 2.5160 2.5321 2.5111
9.64 2.5349 2.5439 2.5252
9.66 2.5566 2.5557 2.5394
9.68 2.5815 2.5673 2.5538
9.70 2.6090 2.5785 2.5680
9.72 2.6375 2.5890 2.5818
9.74 2.6644 2.5988 2.5947
9.76 2.6868 2.6079 2.6064
9.78 2.7018 2.6167 2.6171
9.80 2.7080 2.6256 2.6267
9.82 2.7056 2.6350 2.6358
9.84 2.6967 2.6454 2.6445
9.86 2.6846 2.6569 2.6533
9.88 2.6728 2.6696 2.6624
9.90 2.6638 2.6831 2.6719
9.92 2.6587 2.6972 2.6819
9.94 2.6572 2.7116 2.6924
9.96 2.6580 2.7259 2.7033
9.98 2.6594 2.7402 2.7144
10.00 2.6602 2.7545 2.7254
10.02 2.6599 2.7691 2.7359
10.04 2.6588 2.7844 2.7459
```

Each is summed from zero, a row standing for 0.01 eV on either side, and the table gives the photon energy by which the area reaches each value. Areas are used since the mesh leaves spikes in the curve itself.

| Area under ε₂ from zero (eV) | Reached at rest by (eV) | At 300 K, pattern 1 (eV) | At 300 K, pattern 2 (eV) | Shift (meV) |
| --- | --- | --- | --- | --- |
| 0.01 | 7.771 | 7.268 | 7.269 | −502 ± 1 |
| 0.03 | 7.920 | 7.459 | 7.499 | −441 ± 20 |
| 0.1 | 8.106 | 7.766 | 7.786 | −330 ± 10 |
| 0.3 | 8.340 | 8.128 | 8.145 | −204 ± 8 |
| 1 | 8.848 | 8.737 | 8.728 | −116 ± 5 |
| 3 | 9.780 | 9.679 | 9.681 | −100 ± 1 |

The area in each window, in eV, shows how the motion changes the absorption there.

| Window (eV) | At rest | At 300 K |
| --- | --- | --- |
| 6.5 to 7.0 | 0.0000 | 0.0017 ± 0.0002 |
| 7.0 to 7.5 | 0.0001 | 0.0315 ± 0.0033 |
| 7.5 to 8.0 | 0.0511 | 0.1734 ± 0.0050 |
| 8.0 to 8.5 | 0.4323 | 0.4611 ± 0.0135 |
| 8.5 to 9.0 | 0.7916 | 0.7949 ± 0.0035 |
| 9.0 to 9.5 | 1.0130 | 1.0866 ± 0.0096 |
| 9.5 to 10.0 | 1.3016 | 1.2975 ± 0.0038 |

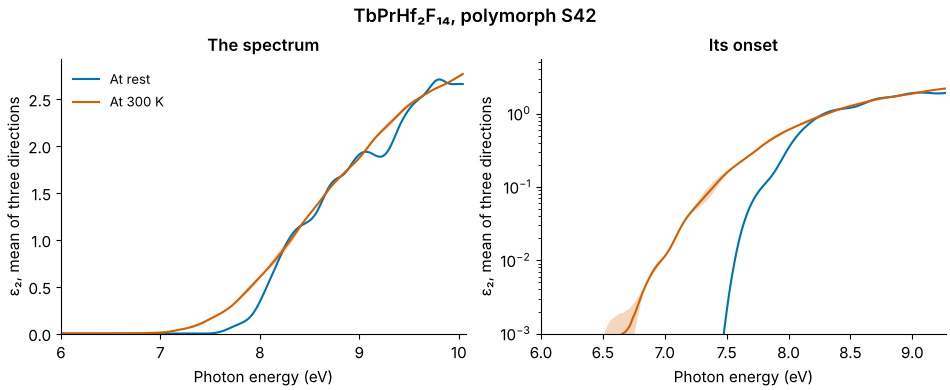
The imaginary part of the permittivity in a supercell of 108 atoms, at rest and displaced as at 300 K, on a linear and a logarithmic scale. The shading spans the two pairs of arrangements. Both curves have the same Gaussian smearing of 0.1 eV.

### Limits

The mesh's least gap at rest is 7.59 eV, against 7.60 eV at the wave vectors where the gap's shift is followed. A mesh this coarse can leave false peaks in either curve, and no finer one was tried.

The smallest areas can follow the smearing's tail and each arrangement's outermost levels, whose least gaps on the mesh are 6.75, 6.85, 6.47 and 6.50 eV. Those depend on the supercell's size, so these shifts aren't the gap's.

Electrons and holes don't interact, the gap is that of r²SCAN+rVV10, and spin–orbit coupling, thermal expansion and polar waves longer than the supercell are left out.

The bars are half the difference between two pairs of arrangements, and at least one in the last digit. They cover sampling alone, and two pairs can agree by chance.

The displacements are those of PET-MAD's harmonic phonons, and DFT's restoring work on them is 1.18 times the harmonic one.

### Wall time and hardware

VASP, r²SCAN+rVV10, self-consistent density and optical spectrum of a supercell of 108 atoms: a median of 45 min of wall time each (35 to 52 over 5 runs, to the nearest minute), on 60 virtual x86-64 CPUs of shared hosts, with one rank on each or on every other one
